# Bound pairs of defects: Na8Li7Ga7Cu8Br30, polymorph S4

The nominal charges in Na8Li7Ga7Cu8Br30 are Na +1, Li +1, Ga +1, Cu +1 and Br -1.

Defects of opposite charge attract, and two antisites that undo each other can sit side by side. So the cheapest neutral exchanges or pairs of vacancies were put in one cell and relaxed, the first on its chosen site and the second on the nearest site of its kind. A vacancy near its own interstitial wasn't tried. Such a pair may heal, but where it doesn't it can be much cheaper than the two apart. Such a cell is neutral, but its dipole still meets its images. That is taken away as for two point charges, of the size that the two have when apart, in the static permittivity, and half of it joins the error bar, taken at their nominal charges if those are larger.

The supercell of 60 atoms, the settings of VASP's r²SCAN+rVV10, the formation energy and the crystal's chemical potentials are those of the native point defects. There the perfect cell's energy was −660.5279 eV, and HSE06's band edges gave E_v = 1.130 eV and a gap of 2.68 eV.

## The Li-on-Na antisite with the Na-on-Li antisite

The two sites are 3.88 Å apart in the perfect crystal. VASP printed this energy after each step of the relaxation, in eV, and then these last iterations.

```
   1 F= -.66023207E+03 E0= -.66023207E+03  d E =-.244747E-31
   1 F= -.66045182E+03 E0= -.66045182E+03  d E =-.660452E+03
   2 F= -.66049328E+03 E0= -.66049328E+03  d E =-.660493E+03
   3 F= -.66050513E+03 E0= -.66050513E+03  d E =-.660505E+03
   4 F= -.66051268E+03 E0= -.66051268E+03  d E =-.660513E+03
   5 F= -.66051712E+03 E0= -.66051712E+03  d E =-.660517E+03
   6 F= -.66051933E+03 E0= -.66051933E+03  d E =-.660519E+03
   7 F= -.66052194E+03 E0= -.66052194E+03  d E =-.660522E+03
   8 F= -.66051707E+03 E0= -.66051707E+03  d E =-.660517E+03
   9 F= -.66052428E+03 E0= -.66052428E+03  d E =-.660524E+03
  10 F= -.66052607E+03 E0= -.66052607E+03  d E =-.660526E+03
  11 F= -.66052730E+03 E0= -.66052730E+03  d E =-.660527E+03
   1 F= -.66052780E+03 E0= -.66052780E+03  d E =-.284132E-20

       N       E                     dE             d eps       ncg     rms          rms(c)
...
DAV:   2    -0.660551616852E+03    0.57635E-01   -0.40707E-01   664   0.329E+00    0.110E+00
DAV:   3    -0.660526827200E+03    0.24790E-01   -0.11263E-01   680   0.191E+00    0.421E-01
DAV:   4    -0.660527683316E+03   -0.85612E-03   -0.50670E-02   720   0.198E+00    0.285E-01
DAV:   5    -0.660527886883E+03   -0.20357E-03   -0.12771E-02   712   0.115E+00    0.206E-01
DAV:   6    -0.660527886255E+03    0.62830E-06   -0.14694E-03   608   0.276E-01    0.131E-01
DAV:   7    -0.660527803236E+03    0.83019E-04   -0.83192E-04   520   0.219E-01
   1 F= -.66052780E+03 E0= -.66052780E+03  d E =-.284132E-20

  free  energy   TOTEN  =      -660.52780324 eV
  energy  without entropy=     -660.52780324  energy(sigma->0) =     -660.52780324
```

With the other k-point the same atoms gave this.

```
   1 F= -.66058238E+03 E0= -.66058238E+03  d E =-.300217E-17
```

Among the native defects, the two relaxed states gave these values.

| State | E_defect − E_perfect (eV) | Far atoms' constant (V) | E_corr (eV) | E_f against the pure elements, at E_F = 0 (eV) |
|---|---|---|---|---|
| Li-on-Na antisite at 0 | 1.079 | 0.000 | 0.000 | 0.12 |
| Na-on-Li antisite at 0 | −1.142 | 0.000 | 0.000 | −0.19 |

The pair's cell lies −660.5278 − (−660.5279) = 0.000 eV from the perfect one, and its largest force ended at 0.027 eV/Å. The relaxation and the second sampling of k took 9 min of wall time on 16 CPU cores. Far apart the two are cheapest at charges 0 and 0, where they cost (1.079) + (0.000) + (−1.142) + (0.000) = −0.064 eV, counting each one's difference and its correction. Their binding energy is −0.064 − (0.000) = −0.06 ± 0.01 eV, where a positive value means that they attract. The error bar covers the k-points, the corrections and the three relaxations, and leaves out strain between images and the functional. An exchange adds and removes nothing, so the pair costs 0.00 eV under any conditions.

## The Ga-on-Na antisite with the Na-on-Ga antisite

The two sites are 3.97 Å apart in the perfect crystal. VASP printed this energy after each step of the relaxation, in eV, and then these last iterations.

```
   1 F= -.65844092E+03 E0= -.65844092E+03  d E =-.364844E-23
   1 F= -.65917126E+03 E0= -.65917126E+03  d E =-.659171E+03
   2 F= -.65957731E+03 E0= -.65957731E+03  d E =-.659577E+03
   3 F= -.65981794E+03 E0= -.65981794E+03  d E =-.659818E+03
   4 F= -.65991601E+03 E0= -.65991601E+03  d E =-.659916E+03
   5 F= -.65997486E+03 E0= -.65997486E+03  d E =-.659975E+03
   6 F= -.66000637E+03 E0= -.66000637E+03  d E =-.660006E+03
   7 F= -.66003045E+03 E0= -.66003045E+03  d E =-.660030E+03
   8 F= -.66003012E+03 E0= -.66003012E+03  d E =-.660030E+03
   9 F= -.66005409E+03 E0= -.66005409E+03  d E =-.660054E+03
  10 F= -.66006088E+03 E0= -.66006088E+03  d E =-.660061E+03
  11 F= -.66006944E+03 E0= -.66006944E+03  d E =-.660069E+03
  12 F= -.66007161E+03 E0= -.66007161E+03  d E =-.660072E+03
  13 F= -.66008411E+03 E0= -.66008411E+03  d E =-.660084E+03
  14 F= -.66008758E+03 E0= -.66008758E+03  d E =-.660088E+03
  15 F= -.66008911E+03 E0= -.66008911E+03  d E =-.660089E+03
  16 F= -.66009204E+03 E0= -.66009204E+03  d E =-.660092E+03
  17 F= -.66009594E+03 E0= -.66009594E+03  d E =-.660096E+03
  18 F= -.66009832E+03 E0= -.66009832E+03  d E =-.660098E+03
  19 F= -.66010064E+03 E0= -.66010064E+03  d E =-.660101E+03
  20 F= -.66010225E+03 E0= -.66010225E+03  d E =-.660102E+03
   1 F= -.66010346E+03 E0= -.66010346E+03  d E =-.613610E-26

       N       E                     dE             d eps       ncg     rms          rms(c)
DAV:   1    -0.660141280539E+03   -0.66014E+03   -0.24307E+00   528   0.362E+00    0.229E+00
DAV:   2    -0.660116982375E+03    0.24298E-01   -0.19147E-01   656   0.165E+00    0.722E-01
DAV:   3    -0.660103068141E+03    0.13914E-01   -0.47926E-02   656   0.781E-01    0.260E-01
DAV:   4    -0.660103224904E+03   -0.15676E-03   -0.25484E-02   728   0.810E-01    0.154E-01
DAV:   5    -0.660103527715E+03   -0.30281E-03   -0.58320E-03   656   0.635E-01    0.165E-01
DAV:   6    -0.660103456786E+03    0.70929E-04   -0.55734E-04   416   0.214E-01
   1 F= -.66010346E+03 E0= -.66010346E+03  d E =-.613610E-26

  free  energy   TOTEN  =      -660.10345679 eV
  energy  without entropy=     -660.10345679  energy(sigma->0) =     -660.10345679
```

With the other k-point the same atoms gave this.

```
   1 F= -.66009264E+03 E0= -.66009264E+03  d E =-.208026E-14
```

Among the native defects, the two relaxed states gave these values.

| State | E_defect − E_perfect (eV) | Far atoms' constant (V) | E_corr (eV) | E_f against the pure elements, at E_F = 0 (eV) |
|---|---|---|---|---|
| Ga-on-Na antisite at 0 | −5.243 | 0.000 | 0.000 | 2.52 |
| Na-on-Ga antisite at 0 | 5.228 | 0.000 | 0.000 | −2.53 |

The pair's cell lies −660.1035 − (−660.5279) = 0.424 eV from the perfect one, and its largest force ended at 0.039 eV/Å. The relaxation and the second sampling of k took 21 min of wall time on 16 CPU cores. Far apart the two are cheapest at charges 0 and 0, where they cost (−5.243) + (0.000) + (5.228) + (0.000) = −0.015 eV, counting each one's difference and its correction. Their binding energy is −0.015 − (0.424) = −0.44 ± 0.01 eV, where a positive value means that they attract. The error bar covers the k-points, the corrections and the three relaxations, and leaves out strain between images and the functional. An exchange adds and removes nothing, so the pair costs 0.42 eV under any conditions.

## The Cu-on-Li antisite with the Li-on-Cu antisite

The two sites are 3.67 Å apart in the perfect crystal. VASP printed this energy after each step of the relaxation, in eV, and then these last iterations.

```
   1 F= -.66022420E+03 E0= -.66022420E+03  d E =-.827619E-19
   1 F= -.66032158E+03 E0= -.66032158E+03  d E =-.660322E+03
   2 F= -.66039313E+03 E0= -.66039313E+03  d E =-.660393E+03
   3 F= -.66041463E+03 E0= -.66041463E+03  d E =-.660415E+03
   4 F= -.66043171E+03 E0= -.66043171E+03  d E =-.660432E+03
   5 F= -.66043799E+03 E0= -.66043799E+03  d E =-.660438E+03
   6 F= -.66044051E+03 E0= -.66044051E+03  d E =-.660441E+03
   7 F= -.66043982E+03 E0= -.66043982E+03  d E =-.660440E+03
   8 F= -.66044380E+03 E0= -.66044380E+03  d E =-.660444E+03
   9 F= -.66042957E+03 E0= -.66042957E+03  d E =-.660430E+03
  10 F= -.66044512E+03 E0= -.66044512E+03  d E =-.660445E+03
  11 F= -.66044526E+03 E0= -.66044526E+03  d E =-.660445E+03
   1 F= -.66044604E+03 E0= -.66044604E+03  d E =-.469187E-37
   1 F= -.66039637E+03 E0= -.66039637E+03  d E =-.661377E-35
   1 F= -.66044603E+03 E0= -.66044603E+03  d E =-.767588E-11

       N       E                     dE             d eps       ncg     rms          rms(c)
...
DAV:   8    -0.660441876021E+03    0.11682E-01   -0.22027E-01   600   0.393E+00    0.979E-01
DAV:   9    -0.660445797949E+03   -0.39219E-02   -0.16810E-01   800   0.281E+00    0.450E-01
DAV:  10    -0.660445344806E+03    0.45314E-03   -0.55189E-02   608   0.186E+00    0.227E-01
DAV:  11    -0.660445913345E+03   -0.56854E-03   -0.12934E-02   712   0.553E-01    0.152E-01
DAV:  12    -0.660445990196E+03   -0.76851E-04   -0.27113E-03   560   0.413E-01    0.769E-02
DAV:  13    -0.660446032175E+03   -0.41979E-04   -0.73690E-04   440   0.241E-01
   1 F= -.66044603E+03 E0= -.66044603E+03  d E =-.767588E-11

  free  energy   TOTEN  =      -660.44603217 eV
  energy  without entropy=     -660.44603217  energy(sigma->0) =     -660.44603217
```

With the other k-point the same atoms gave this.

```
   1 F= -.66047042E+03 E0= -.66047042E+03  d E =-.408239E-37
```

Among the native defects, the two relaxed states gave these values.

| State | E_defect − E_perfect (eV) | Far atoms' constant (V) | E_corr (eV) | E_f against the pure elements, at E_F = 0 (eV) |
|---|---|---|---|---|
| Cu-on-Li antisite at 0 | −5.343 | 0.000 | 0.000 | 2.87 |
| Li-on-Cu antisite at 0 | 5.399 | 0.000 | 0.000 | −2.82 |

The pair's cell lies −660.4460 − (−660.5279) = 0.082 eV from the perfect one, and its largest force ended at 0.024 eV/Å. The relaxation and the second sampling of k took 15 min of wall time on 16 CPU cores. Far apart the two are cheapest at charges 0 and 0, where they cost (−5.343) + (0.000) + (5.399) + (0.000) = 0.057 eV, counting each one's difference and its correction. Their binding energy is 0.057 − (0.082) = −0.03 ± 0.01 eV, where a positive value means that they attract. The error bar covers the k-points, the corrections and the three relaxations, and leaves out strain between images and the functional. An exchange adds and removes nothing, so the pair costs 0.08 eV under any conditions.

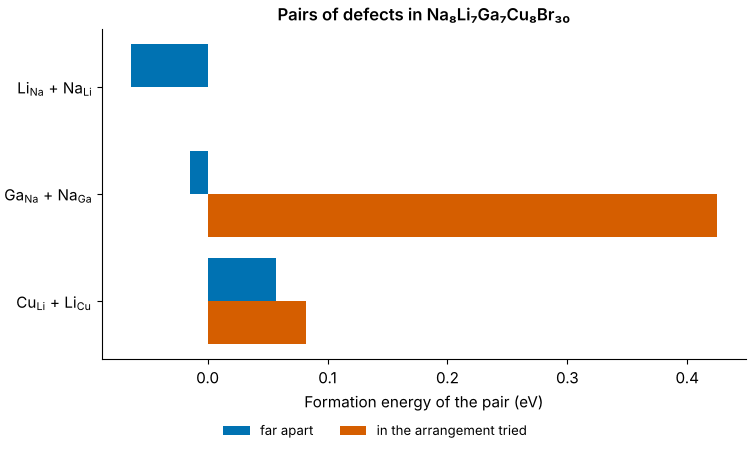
Each neutral pair's formation energy with its two defects far apart, and with the second on the nearest site of its kind to the first one's chosen site, which needn't be the closest pair in the crystal. The difference is their binding energy. A subscript is the site.

One arrangement of each pair was tried: the first defect on its chosen site, and the second on the nearest to that, which needn't be its own best. Another may bind more strongly.
